# Infrared spectrum and reflectivity: Sr4Cu8Si5Se3O24, polymorph S12

The nominal charges in Sr4Cu8Si5Se3O24 are Sr +2, Cu +1, Si +4, Se +4 and O -2.

## The lines

A vibration absorbs infrared light if it moves charge. Its dipole p is the sum over the atoms of the Born charge times the mass-weighted eigenvector over the root of the mass. The modes are from r²SCAN+rVV10 and the Born charges from r²SCAN, both in our DFT code. A line's strength, averaged over directions, is 974.88 |p|² in km/mol of cells, with p in e/√amu. For the strongest, at 1068 cm⁻¹ (A), that is 974.88 × 1.22178 = 1191.1 km/mol, and the cell holds one formula unit.

| cm⁻¹ | µm | Symmetry | Strength (km/mol per formula unit) | Share of all (%) | Share along x, y, z (%) | Kinetic energy and motion |
| --- | --- | --- | --- | --- | --- | --- |
| 48.7 | 205.3 | A | 0.956 | 0.0 | 0 22 77 | Cu 37%, O 22%, Sr 20% |
| 54.8 | 182.6 | A | 13.3 | 0.1 | 49 14 36 | Cu 55%, O 19% |
| 57.4 | 174.4 | A | 31.5 | 0.1 | 23 10 67 | Sr 50%, Cu 27% |
| 63.2 | 158.3 | A | 12.6 | 0.1 | 61 39 0 | Cu 63%, O 16% |
| 66.7 | 149.8 | A | 5.51 | 0.0 | 2 0 98 | Cu 43%, Sr 25%, O 17% |
| 68.3 | 146.3 | A | 10.2 | 0.0 | 60 1 39 | Cu 28%, Sr 25%, O 24% |
| 69.4 | 144.1 | A | 28.1 | 0.1 | 1 1 98 | Cu 42%, Sr 24%, O 18% |
| 73.9 | 135.3 | A | 25.5 | 0.1 | 11 4 85 | Cu 49%, O 25% |
| 75.4 | 132.7 | A | 4.03 | 0.0 | 5 3 93 | Cu 74% |
| 75.6 | 132.3 | A | 13.9 | 0.1 | 57 6 37 | Cu 55%, O 16% |
| 78.1 | 128.0 | A | 42.9 | 0.2 | 56 6 38 | Cu 49%, O 24%, Sr 16% |
| 81.8 | 122.3 | A | 6.23 | 0.0 | 20 19 61 | Cu 58%, O 17% |
| 84.3 | 118.6 | A | 3.30 | 0.0 | 73 27 0 | Cu 54%, O 19% |
| 89.3 | 112.0 | A | 18.2 | 0.1 | 5 37 59 | Cu 62% |
| 90.2 | 110.9 | A | 4.62 | 0.0 | 3 7 90 | Cu 68%, Sr 17% |
| 94.5 | 105.9 | A | 21.5 | 0.1 | 8 4 88 | Cu 44%, Sr 23%, O 18% |
| 97.0 | 103.1 | A | 4.89 | 0.0 | 48 2 50 | Cu 56%, Sr 19% |
| 97.6 | 102.5 | A | 8.32 | 0.0 | 91 0 8 | Cu 60%, Sr 18% |
| 99.5 | 100.5 | A | 7.23 | 0.0 | 77 23 0 | Cu 47%, O 25% |
| 101.6 | 98.4 | A | 1.40 | 0.0 | 18 79 3 | Cu 50%, Sr 22%, O 16% |
| 105.0 | 95.2 | A | 13.8 | 0.1 | 73 22 5 | Cu 49%, Sr 22% |
| 108.4 | 92.2 | A | 13.4 | 0.1 | 36 47 17 | Cu 53%, Sr 21%, O 15% |
| 111.7 | 89.5 | A | 54.4 | 0.2 | 0 21 79 | Cu 39%, Sr 32%, O 19% |
| 113.3 | 88.3 | A | 17.9 | 0.1 | 3 64 33 | Sr 31%, Cu 29%, O 26% |
| 116.0 | 86.2 | A | 24.2 | 0.1 | 37 0 63 | Sr 47%, Cu 36% |
| 119.6 | 83.6 | A | 15.7 | 0.1 | 31 11 59 | Sr 44%, Cu 27% |
| 121.3 | 82.5 | A | 23.4 | 0.1 | 12 13 75 | Cu 48%, O 27% |
| 124.3 | 80.4 | A | 28.0 | 0.1 | 10 36 55 | Sr 40%, Cu 25%, O 18% |
| 127.4 | 78.5 | A | 3.02 | 0.0 | 0 5 95 | Cu 41%, Sr 33% |
| 130.0 | 76.9 | A | 19.8 | 0.1 | 13 84 3 | Cu 33%, Sr 26%, O 26% |
| 132.4 | 75.5 | A | 37.4 | 0.2 | 52 46 2 | Cu 54%, Sr 22%, O 16% |
| 134.6 | 74.3 | A | 24.9 | 0.1 | 5 10 85 | O 32%, Cu 30%, Sr 22% |
| 139.0 | 72.0 | A | 48.7 | 0.2 | 70 2 28 | Cu 40%, O 28%, Sr 20% |
| 141.4 | 70.7 | A | 47.5 | 0.2 | 66 9 25 | O 37%, Sr 23%, Cu 23% |
| 143.0 | 69.9 | A | 10.9 | 0.0 | 16 7 77 | Sr 35%, Cu 24%, O 20% |
| 145.5 | 68.7 | A | 75.7 | 0.3 | 73 27 1 | O 33%, Sr 24%, Cu 24% |
| 149.6 | 66.8 | A | 3.45 | 0.0 | 5 94 1 | Cu 40%, O 31%, Sr 15% |
| 155.3 | 64.4 | A | 172 | 0.8 | 92 6 2 | O 32%, Cu 28%, Sr 27% |
| 158.3 | 63.2 | A | 241 | 1.1 | 70 14 16 | O 39%, Cu 33% |
| 160.8 | 62.2 | A | 40.1 | 0.2 | 6 50 44 | O 47%, Sr 25% |
| 162.2 | 61.6 | A | 21.7 | 0.1 | 24 13 62 | O 50%, Cu 24% |
| 164.8 | 60.7 | A | 43.7 | 0.2 | 2 16 82 | O 54%, Cu 22% |
| 171.4 | 58.3 | A | 99.2 | 0.4 | 22 65 13 | O 45%, Cu 24% |
| 172.4 | 58.0 | A | 53.0 | 0.2 | 2 81 17 | O 36%, Sr 32%, Cu 15% |
| 176.4 | 56.7 | A | 65.1 | 0.3 | 96 1 4 | O 44%, Cu 24%, Sr 15% |
| 181.2 | 55.2 | A | 61.4 | 0.3 | 95 1 5 | O 60%, Cu 18% |
| 183.3 | 54.5 | A | 52.3 | 0.2 | 14 85 1 | O 57%, Cu 15% |
| 185.9 | 53.8 | A | 94.6 | 0.4 | 79 3 18 | O 41%, Sr 27%, Se 15% |
| 192.9 | 51.8 | A | 133 | 0.6 | 7 19 74 | O 44%, Sr 27% |
| 198.3 | 50.4 | A | 41.4 | 0.2 | 0 99 1 | O 55% |
| 202.9 | 49.3 | A | 62.1 | 0.3 | 14 55 31 | O 66% |
| 208.5 | 48.0 | A | 53.5 | 0.2 | 0 23 77 | O 68% |
| 213.7 | 46.8 | A | 10.6 | 0.0 | 44 56 1 | O 68%, Si 16% |
| 220.4 | 45.4 | A | 46.5 | 0.2 | 44 1 55 | O 71% |
| 224.3 | 44.6 | A | 136 | 0.6 | 6 62 31 | O 62% |
| 230.6 | 43.4 | A | 19.0 | 0.1 | 35 7 58 | O 71% |
| 237.3 | 42.1 | A | 77.6 | 0.3 | 4 0 96 | O 74% |
| 249.6 | 40.1 | A | 28.4 | 0.1 | 7 38 55 | O 62%, Cu 16%, Se 15% |
| 251.5 | 39.8 | A | 4.73 | 0.0 | 32 19 49 | O 61%, Se 18% |
| 258.9 | 38.6 | A | 84.9 | 0.4 | 6 93 0 | O 73% |
| 270.8 | 36.9 | A | 35.6 | 0.2 | 90 4 6 | O 67% |
| 281.8 | 35.5 | A | 9.71 | 0.0 | 16 28 56 | O 69% |
| 288.9 | 34.6 | A | 32.9 | 0.1 | 0 3 97 | O 73%, Cu 16% |
| 290.1 | 34.5 | A | 46.6 | 0.2 | 19 79 2 | O 67% |
| 292.5 | 34.2 | A | 16.8 | 0.1 | 1 47 52 | O 59%, Cu 18% |
| 304.8 | 32.8 | A | 189 | 0.8 | 22 64 13 | O 74% |
| 306.7 | 32.6 | A | 14.0 | 0.1 | 1 3 96 | O 68% |
| 321.8 | 31.1 | A | 18.0 | 0.1 | 27 62 11 | O 68%, Cu 17% |
| 329.5 | 30.4 | A | 53.9 | 0.2 | 56 29 14 | O 67%, Si 20% |
| 331.6 | 30.2 | A | 60.4 | 0.3 | 40 32 28 | O 72%, Si 19% |
| 343.9 | 29.1 | A | 43.2 | 0.2 | 66 34 0 | O 71%, Si 21% |
| 350.2 | 28.6 | A | 62.4 | 0.3 | 34 10 56 | O 68%, Si 28% |
| 361.7 | 27.6 | A | 96.7 | 0.4 | 29 2 69 | O 78%, Si 15% |
| 370.9 | 27.0 | A | 303 | 1.4 | 82 17 1 | O 72%, Se 20% |
| 374.8 | 26.7 | A | 112 | 0.5 | 16 15 68 | O 81% |
| 377.3 | 26.5 | A | 14.4 | 0.1 | 5 7 88 | O 84% |
| 381.1 | 26.2 | A | 48.6 | 0.2 | 92 7 1 | O 82% |
| 405.9 | 24.6 | A | 36.2 | 0.2 | 82 1 18 | O 85% |
| 412.0 | 24.3 | A | 256 | 1.1 | 25 51 23 | O 77%, Si 18% |
| 415.6 | 24.1 | A | 305 | 1.4 | 11 84 4 | O 80%, Si 18% |
| 424.1 | 23.6 | A | 29.8 | 0.1 | 0 99 1 | O 79% |
| 429.5 | 23.3 | A | 308 | 1.4 | 3 63 34 | O 80%, Si 15% |
| 435.1 | 23.0 | A | 66.2 | 0.3 | 43 42 14 | O 87% |
| 441.8 | 22.6 | A | 301 | 1.3 | 1 81 18 | O 76%, Si 20% |
| 447.6 | 22.3 | A | 56.8 | 0.3 | 39 5 56 | O 85% |
| 454.0 | 22.0 | A | 219 | 1.0 | 100 0 0 | O 78%, Si 19% |
| 465.8 | 21.5 | A | 259 | 1.2 | 53 28 19 | O 74%, Si 18% |
| 477.8 | 20.9 | A | 163 | 0.7 | 56 33 11 | O 71%, Si 25% |
| 482.9 | 20.7 | A | 19.4 | 0.1 | 3 15 82 | O 85% |
| 496.5 | 20.1 | A | 296 | 1.3 | 32 51 17 | O 83% |
| 499.3 | 20.0 | A | 15.1 | 0.1 | 1 0 99 | O 81% |
| 510.4 | 19.6 | A | 94.2 | 0.4 | 31 39 29 | O 83% |
| 518.5 | 19.3 | A | 423 | 1.9 | 2 82 16 | O 79% |
| 523.5 | 19.1 | A | 3.03 | 0.0 | 42 22 35 | O 82% |
| 536.4 | 18.6 | A | 22.6 | 0.1 | 0 76 24 | O 84% |
| 540.4 | 18.5 | A | 384 | 1.7 | 6 61 33 | O 88% |
| 548.4 | 18.2 | A | 114 | 0.5 | 0 98 2 | O 83% |
| 575.0 | 17.4 | A | 184 | 0.8 | 0 29 71 | O 73% |
| 578.6 | 17.3 | A | 699 | 3.1 | 15 1 84 | O 75%, Cu 16% |
| 584.6 | 17.1 | A | 187 | 0.8 | 15 1 83 | O 74% |
| 618.2 | 16.2 | A | 170 | 0.8 | 36 0 64 | O 67%, Si 27% |
| 638.9 | 15.7 | A | 282 | 1.3 | 0 96 4 | O 83%; stretches Se–O |
| 656.4 | 15.2 | A | 438 | 2.0 | 41 48 11 | O 84%; stretches Se–O |
| 672.5 | 14.9 | A | 235 | 1.1 | 0 74 26 | O 62%, Si 33% |
| 682.1 | 14.7 | A | 554 | 2.5 | 3 92 5 | O 76%; stretches Se–O |
| 686.0 | 14.6 | A | 93.8 | 0.4 | 0 82 18 | O 77%, Si 19% |
| 692.1 | 14.4 | A | 265 | 1.2 | 35 16 49 | O 80%; stretches Se–O |
| 699.4 | 14.3 | A | 791 | 3.5 | 30 6 64 | O 84%; stretches Se–O |
| 715.2 | 14.0 | A | 295 | 1.3 | 95 5 0 | O 84%; stretches Se–O |
| 723.4 | 13.8 | A | 175 | 0.8 | 57 38 4 | O 53%, Si 45% |
| 756.6 | 13.2 | A | 290 | 1.3 | 17 2 81 | O 79%; stretches Se–O |
| 767.9 | 13.0 | A | 490 | 2.2 | 6 49 45 | O 62%, Si 30%; stretches Se–O |
| 773.2 | 12.9 | A | 193 | 0.9 | 95 1 4 | O 72%, Si 21%; stretches Se–O |
| 792.1 | 12.6 | A | 239 | 1.1 | 24 0 76 | O 85%; stretches Se–O |
| 838.5 | 11.9 | A | 551 | 2.5 | 31 67 1 | O 67%, Si 33%; stretches Si–O |
| 858.5 | 11.6 | A | 716 | 3.2 | 42 3 55 | O 71%, Si 28%; stretches Si–O |
| 873.2 | 11.5 | A | 259 | 1.2 | 64 0 36 | O 63%, Si 37%; stretches Si–O |
| 901.2 | 11.1 | A | 621 | 2.8 | 4 95 1 | O 63%, Si 37%; stretches Si–O |
| 905.4 | 11.0 | A | 711 | 3.2 | 67 28 5 | O 61%, Si 39%; stretches Si–O |
| 933.4 | 10.7 | A | 885 | 4.0 | 3 94 2 | O 68%, Si 32%; stretches Si–O |
| 953.1 | 10.5 | A | 795 | 3.6 | 29 5 66 | O 57%, Si 43%; stretches Si–O |
| 958.0 | 10.4 | A | 450 | 2.0 | 2 49 48 | O 62%, Si 38%; stretches Si–O |
| 981.6 | 10.2 | A | 882 | 3.9 | 97 3 0 | O 77%, Si 23%; stretches Si–O |
| 1002.7 | 10.0 | A | 198 | 0.9 | 56 44 0 | O 77%, Si 23%; stretches Si–O |
| 1027.3 | 9.7 | A | 642 | 2.9 | 56 4 40 | O 63%, Si 37%; stretches Si–O |
| 1033.1 | 9.7 | A | 312 | 1.4 | 36 1 63 | O 63%, Si 37%; stretches Si–O |
| 1055.0 | 9.5 | A | 688 | 3.1 | 28 32 41 | O 60%, Si 40%; stretches Si–O |
| 1068.0 | 9.4 | A | 1191 | 5.3 | 12 20 68 | O 78%, Si 22%; stretches Si–O |
| 1102.3 | 9.1 | A | 990 | 4.4 | 30 17 53 | O 79%, Si 21%; stretches Si–O |

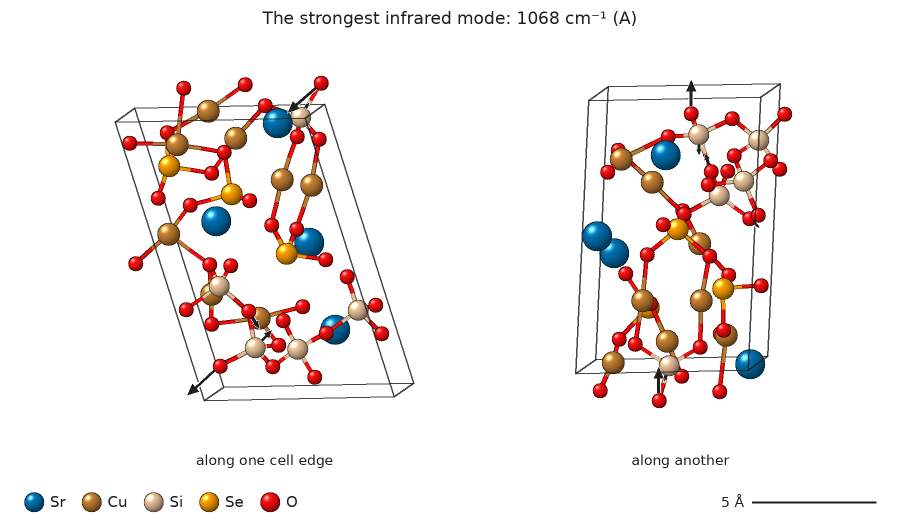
The strongest infrared mode of polymorph S12 of Sr4Cu8Si5Se3O24, at 1068 cm⁻¹ (A). Its kinetic energy and motion: O 78%, Si 22%; stretches Si–O. The arrows give the atoms' displacements, much enlarged and seen along two edges of the cell. Those under 15% of the largest are left out.

## The spectrum

A line's oscillator tensor is S(αβ) = 4π(e²/4πε₀) p(α) p(β)/V, with e²/4πε₀ = 14.400 eV Å and V = 595.60 Å³, times 521.47² to put it in cm⁻². With ε∞, from the permittivity's run, in the last row:

| cm⁻¹ | S xx | yy | zz | yz | xz | xy |
| --- | --- | --- | --- | --- | --- | --- |
| 48.7 | 0 | 18 | 63 | -34 | 4 | -2 |
| 54.8 | 557 | 161 | 408 | 256 | 476 | 300 |
| 57.4 | 610 | 269 | 1791 | 695 | -1045 | -405 |
| 63.2 | 651 | 413 | 2 | -30 | -38 | 518 |
| 66.7 | 11 | 0 | 455 | 14 | 71 | 2 |
| 68.3 | 517 | 7 | 342 | 47 | 420 | 58 |
| 69.4 | 16 | 31 | 2331 | -267 | 193 | -22 |
| 73.9 | 236 | 86 | 1835 | 397 | -658 | -143 |
| 75.4 | 16 | 9 | 316 | 54 | 72 | 12 |
| 75.6 | 677 | 68 | 434 | -172 | -542 | 215 |
| 78.1 | 2050 | 224 | 1365 | -553 | -1673 | 677 |
| 81.8 | 103 | 102 | 323 | 181 | 182 | 103 |
| 84.3 | 205 | 75 | 0 | 5 | 9 | 124 |
| 89.3 | 71 | 562 | 906 | 713 | -254 | -200 |
| 90.2 | 10 | 29 | 353 | 101 | 60 | 17 |
| 94.5 | 149 | 71 | 1606 | 337 | -490 | -103 |
| 97.0 | 201 | 7 | 206 | 39 | 203 | 39 |
| 97.6 | 644 | 3 | 58 | 13 | -194 | -42 |
| 99.5 | 471 | 140 | 2 | 17 | 31 | 257 |
| 101.6 | 22 | 93 | 4 | 19 | -9 | -45 |
| 105.0 | 852 | 254 | 60 | 123 | -226 | -465 |
| 108.4 | 409 | 532 | 196 | 323 | -283 | -467 |
| 111.7 | 6 | 958 | 3644 | -1868 | 142 | -73 |
| 113.3 | 53 | 966 | 500 | -695 | -163 | 226 |
| 116.0 | 753 | 1 | 1296 | -36 | -988 | 28 |
| 119.6 | 407 | 143 | 780 | -333 | 563 | -241 |
| 121.3 | 236 | 266 | 1481 | -628 | 591 | -250 |
| 124.3 | 230 | 847 | 1295 | 1048 | 546 | 442 |
| 127.4 | 0 | 14 | 242 | -57 | -10 | 2 |
| 130.0 | 219 | 1406 | 50 | 265 | 105 | 555 |
| 132.4 | 1647 | 1450 | 73 | -326 | 347 | -1545 |
| 134.6 | 104 | 219 | 1787 | -625 | -431 | 151 |
| 139.0 | 2879 | 69 | 1175 | 286 | -1839 | -447 |
| 141.4 | 2658 | 364 | 999 | 603 | 1630 | 983 |
| 143.0 | 145 | 66 | 714 | 217 | 321 | 98 |
| 145.5 | 4658 | 1708 | 48 | -287 | 474 | -2821 |
| 149.6 | 13 | 276 | 3 | -30 | 7 | -61 |
| 155.3 | 13404 | 889 | 297 | -514 | -1994 | 3452 |
| 158.3 | 14225 | 2856 | 3328 | -3083 | -6880 | 6374 |
| 160.8 | 196 | 1708 | 1494 | -1597 | -541 | 579 |
| 162.2 | 445 | 245 | 1147 | -530 | 714 | -330 |
| 164.8 | 62 | 587 | 3055 | -1339 | 437 | -191 |
| 171.4 | 1876 | 5426 | 1105 | -2448 | -1439 | 3190 |
| 172.4 | 79 | 3644 | 773 | -1678 | -247 | 537 |
| 176.4 | 5271 | 35 | 209 | 85 | 1050 | 428 |
| 181.2 | 4923 | 34 | 249 | 92 | -1108 | -408 |
| 183.3 | 627 | 3775 | 32 | 347 | -141 | -1538 |
| 185.9 | 6327 | 245 | 1445 | -596 | 3024 | -1246 |
| 192.9 | 760 | 2125 | 8393 | 4223 | 2525 | 1271 |
| 198.3 | 0 | 3475 | 30 | 321 | 2 | 20 |
| 202.9 | 735 | 2912 | 1618 | -2171 | 1090 | -1463 |
| 208.5 | 0 | 1030 | 3500 | -1898 | 30 | -16 |
| 213.7 | 394 | 500 | 5 | -52 | 46 | -444 |
| 220.4 | 1753 | 25 | 2163 | -232 | -1947 | 209 |
| 224.3 | 715 | 7220 | 3620 | -5112 | -1609 | 2273 |
| 230.6 | 570 | 109 | 934 | 318 | -729 | -249 |
| 237.3 | 286 | 5 | 6289 | -170 | -1340 | 36 |
| 249.6 | 161 | 909 | 1334 | -1101 | 464 | -383 |
| 251.5 | 127 | 77 | 197 | 123 | -158 | -99 |
| 258.9 | 466 | 6697 | 34 | -477 | -126 | 1767 |
| 270.8 | 2716 | 133 | 166 | -149 | 672 | -600 |
| 281.8 | 128 | 234 | 460 | 328 | 243 | 173 |
| 288.9 | 4 | 82 | 2702 | -470 | 104 | -18 |
| 290.1 | 738 | 3135 | 73 | 479 | 232 | 1521 |
| 292.5 | 19 | 671 | 735 | 702 | 118 | 113 |
| 304.8 | 3600 | 10299 | 2160 | -4717 | -2789 | 6089 |
| 306.7 | 11 | 32 | 1146 | 191 | 114 | 19 |
| 321.8 | 412 | 951 | 166 | 397 | -261 | -626 |
| 329.5 | 2576 | 1337 | 655 | 936 | -1299 | -1856 |
| 331.6 | 2062 | 1633 | 1420 | 1523 | -1711 | -1835 |
| 343.9 | 2405 | 1240 | 14 | 132 | -184 | -1727 |
| 350.2 | 1775 | 533 | 2983 | 1260 | -2301 | -972 |
| 361.7 | 2363 | 185 | 5646 | -1023 | 3652 | -662 |
| 370.9 | 21082 | 4476 | 142 | 797 | -1730 | -9714 |
| 374.8 | 1561 | 1422 | 6481 | -3035 | -3181 | 1490 |
| 377.3 | 59 | 81 | 1078 | 295 | -253 | -69 |
| 381.1 | 3807 | 274 | 36 | 100 | 371 | 1021 |
| 405.9 | 2506 | 19 | 547 | 101 | 1171 | 217 |
| 412.0 | 5491 | 11121 | 5062 | 7503 | -5272 | -7815 |
| 415.6 | 2963 | 21801 | 1116 | 4932 | 1818 | 8037 |
| 424.1 | 4 | 2492 | 28 | 262 | -10 | -99 |
| 429.5 | 769 | 16463 | 8842 | -12065 | -2608 | 3558 |
| 435.1 | 2430 | 2378 | 799 | -1379 | -1394 | 2404 |
| 441.8 | 178 | 20802 | 4558 | -9737 | -900 | 1922 |
| 447.6 | 1883 | 225 | 2706 | -781 | 2258 | -651 |
| 454.0 | 18483 | 24 | 57 | -37 | 1030 | -667 |
| 465.8 | 11574 | 6135 | 4221 | 5089 | -6989 | -8427 |
| 477.8 | 7700 | 4542 | 1535 | -2640 | 3438 | -5914 |
| 482.9 | 45 | 251 | 1345 | 581 | 246 | 106 |
| 496.5 | 7938 | 12893 | 4247 | 7400 | -5806 | -10117 |
| 499.3 | 9 | 0 | 1267 | 1 | -105 | 0 |
| 510.4 | 2499 | 3148 | 2336 | -2712 | 2416 | -2805 |
| 518.5 | 631 | 29382 | 5814 | 13071 | -1916 | -4307 |
| 523.5 | 109 | 57 | 91 | -72 | 100 | -79 |
| 536.4 | 1 | 1455 | 456 | 814 | -25 | -45 |
| 540.4 | 1943 | 19930 | 10633 | 14557 | 4545 | 6222 |
| 548.4 | 15 | 9465 | 156 | -1216 | 49 | -380 |
| 575.0 | 0 | 4490 | 11144 | 7074 | 21 | 13 |
| 578.6 | 8639 | 634 | 49967 | -5629 | 20777 | -2341 |
| 584.6 | 2409 | 205 | 13199 | 1645 | -5638 | -703 |
| 618.2 | 5138 | 3 | 9225 | -171 | 6885 | -127 |
| 638.9 | 20 | 22803 | 1036 | 4861 | 145 | 679 |
| 656.4 | 15278 | 17887 | 3991 | -8449 | -7809 | 16531 |
| 672.5 | 2 | 14723 | 5205 | -8754 | -92 | 155 |
| 682.1 | 1353 | 43230 | 2368 | -10117 | -1790 | 7647 |
| 686.0 | 9 | 6519 | 1422 | -3044 | -116 | 248 |
| 692.1 | 7888 | 3538 | 11039 | 6249 | 9331 | 5283 |
| 699.4 | 20149 | 3793 | 43129 | 12791 | -29479 | -8743 |
| 715.2 | 23723 | 1285 | 19 | -155 | -667 | 5521 |
| 723.4 | 8477 | 5667 | 665 | -1941 | -2374 | 6931 |
| 756.6 | 4102 | 523 | 19919 | 3229 | -9039 | -1465 |
| 767.9 | 2441 | 20513 | 18609 | 19538 | 6740 | 7076 |
| 773.2 | 15608 | 84 | 680 | 239 | -3258 | -1145 |
| 792.1 | 4815 | 85 | 15332 | 1142 | 8593 | 640 |
| 838.5 | 14607 | 31465 | 613 | -4390 | -2991 | 21438 |
| 858.5 | 25656 | 1788 | 33274 | -7714 | -29218 | 6773 |
| 873.2 | 14119 | 10 | 7778 | 276 | -10480 | -372 |
| 901.2 | 2097 | 49914 | 633 | -5620 | 1152 | -10230 |
| 905.4 | 40581 | 16908 | 2724 | -6787 | -10514 | 26194 |
| 933.4 | 2579 | 70734 | 1706 | -10985 | 2097 | -13506 |
| 953.1 | 19298 | 3452 | 44622 | -12411 | 29345 | -8162 |
| 958.0 | 883 | 18815 | 18451 | 18632 | -4035 | -4075 |
| 981.6 | 72598 | 2064 | 104 | -463 | -2749 | 12241 |
| 1002.7 | 9326 | 7439 | 16 | -348 | 390 | -8329 |
| 1027.3 | 30494 | 2369 | 21509 | -7138 | 25610 | -8500 |
| 1033.1 | 9468 | 390 | 16593 | -2545 | -12534 | 1922 |
| 1055.0 | 16117 | 18554 | 23649 | 20947 | 19523 | 17292 |
| 1068.0 | 12106 | 20137 | 68696 | 37193 | -28839 | -15614 |
| 1102.3 | 25271 | 14268 | 44382 | -25164 | 33490 | -18989 |
| ε∞ | 3.744 | 3.948 | 3.680 | -0.064 | -0.013 | 0.042 |

Each line is a damped oscillator, which adds S/(ω₀² − ω² − iγω) to ε∞. A harmonic calculation gives no γ, so for drawing and tabulating the curves it is set to 3 cm⁻¹ plus 2% of ω₀, which is a setting and not a result. The peaks' heights rest on that, and their areas don't. With the complex index N = √ε, the reflectivity at normal incidence is |(N − 1)/(N + 1)|² and the absorption coefficient is 4πω Im N, with ω in cm⁻¹. Where a line is strong enough for its longitudinal frequency to lie well above it compared with the damping, the real part of the permittivity along its polarisation is negative over much of the range between the two, so light of that polarisation is strongly reflected there (a reststrahlen band), with a peak reflectivity that depends on the assumed damping. The permittivity has off-diagonal entries, which mix the polarisations, so these curves from its diagonal are approximate.

| cm⁻¹ | ε xx (real, imaginary) | ε yy (real, imaginary) | ε zz (real, imaginary) | Reflectivity along x, y, z (%) | Mean absorption (cm⁻¹) |
| --- | --- | --- | --- | --- | --- |
| 15 | 9.19, 0.03 | 7.85, 0.02 | 9.60, 0.05 | 25.4 22.5 26.2 | 1.01 |
| 30 | 9.54, 0.09 | 8.00, 0.04 | 10.16, 0.13 | 26.1 22.8 27.3 | 5.32 |
| 45 | 10.59, 0.31 | 8.44, 0.14 | 11.91, 0.55 | 28.1 23.8 30.4 | 28.8 |
| 60 | 9.53, 2.41 | 8.11, 1.10 | 8.51, 4.03 | 27.0 23.3 27.0 | 315 |
| 75 | 11.01, 5.03 | 8.25, 0.89 | 5.31, 9.56 | 31.7 23.6 35.4 | 808 |
| 90 | 8.20, 1.11 | 7.88, 1.59 | 6.60, 4.34 | 23.5 23.1 24.6 | 483 |
| 105 | 8.63, 2.66 | 9.36, 1.53 | 8.42, 1.94 | 25.6 26.1 24.5 | 453 |
| 120 | 9.76, 2.15 | 8.35, 1.76 | 5.12, 5.33 | 27.3 24.3 25.3 | 859 |
| 135 | 13.16, 4.43 | 6.50, 2.46 | 5.48, 3.85 | 33.9 21.0 21.9 | 1049 |
| 150 | 13.28, 7.94 | 8.19, 2.15 | 6.11, 1.52 | 37.0 24.2 18.8 | 1084 |
| 165 | -2.55, 5.47 | 7.58, 3.74 | 3.04, 5.36 | 45.4 25.1 25.1 | 2751 |
| 180 | 1.71, 8.13 | 5.18, 3.26 | 5.10, 1.67 | 35.0 19.9 16.4 | 2162 |
| 195 | -1.10, 1.84 | 5.45, 3.48 | 1.90, 5.34 | 37.0 20.9 26.3 | 2745 |
| 210 | 1.88, 0.79 | 3.90, 1.91 | 2.81, 2.98 | 4.1 13.6 15.7 | 1366 |
| 225 | 2.16, 1.21 | 3.63, 4.52 | 3.14, 3.39 | 6.6 22.0 17.6 | 2165 |
| 240 | 3.01, 0.42 | 4.65, 0.62 | 1.45, 2.81 | 7.5 13.7 15.6 | 1197 |
| 255 | 3.91, 0.43 | 6.22, 2.09 | 2.69, 0.65 | 10.9 19.9 6.5 | 768 |
| 270 | 4.28, 1.35 | 4.55, 0.71 | 3.89, 0.36 | 13.4 13.4 10.8 | 657 |
| 285 | 4.40, 0.45 | 6.18, 1.06 | 4.73, 1.00 | 12.7 18.6 14.3 | 653 |
| 300 | 5.15, 0.86 | 6.51, 2.23 | 4.37, 0.86 | 15.5 20.7 13.0 | 1036 |
| 315 | 4.79, 0.57 | 4.21, 0.98 | 4.07, 0.46 | 14.1 12.6 11.6 | 634 |
| 330 | 5.26, 1.76 | 5.04, 1.28 | 4.72, 0.86 | 16.9 15.6 14.1 | 1186 |
| 345 | 5.35, 1.46 | 5.32, 0.78 | 5.28, 0.77 | 16.7 15.9 15.8 | 941 |
| 360 | 6.57, 2.00 | 6.15, 0.61 | 5.19, 1.88 | 20.6 18.2 17.0 | 1382 |
| 375 | 2.08, 4.43 | 5.79, 1.45 | 4.13, 2.26 | 22.4 17.9 15.2 | 3178 |
| 390 | 3.05, 0.98 | 7.00, 0.74 | 4.23, 0.49 | 8.6 20.5 12.1 | 875 |
| 405 | 4.63, 1.50 | 9.51, 2.45 | 5.31, 0.89 | 14.8 27.0 16.0 | 1580 |
| 420 | 3.55, 1.27 | 4.66, 5.40 | 4.88, 1.24 | 11.0 25.2 15.1 | 3033 |
| 435 | 4.71, 1.29 | 3.85, 4.71 | 4.10, 1.77 | 14.7 22.8 13.8 | 3244 |
| 450 | 5.71, 3.23 | 1.92, 2.22 | 3.76, 1.15 | 20.8 11.6 11.4 | 3124 |
| 465 | 3.01, 3.22 | 3.94, 1.89 | 4.43, 1.12 | 16.8 13.7 13.5 | 3042 |
| 480 | 2.27, 1.91 | 4.31, 1.58 | 4.57, 0.85 | 10.1 14.0 13.6 | 2338 |
| 495 | 2.98, 1.63 | 5.30, 2.70 | 4.99, 1.17 | 10.4 18.9 15.3 | 2664 |
| 510 | 2.77, 0.85 | 5.68, 2.83 | 5.05, 1.12 | 7.3 19.9 15.4 | 2301 |
| 525 | 3.15, 0.38 | 2.59, 3.10 | 4.91, 1.04 | 8.0 16.1 14.9 | 2617 |
| 540 | 3.55, 0.46 | 3.29, 3.91 | 5.30, 1.96 | 9.6 19.7 17.4 | 3381 |
| 555 | 3.86, 0.27 | 1.79, 1.52 | 5.83, 1.16 | 10.7 7.6 17.7 | 1946 |
| 570 | 4.41, 0.61 | 3.14, 0.89 | 8.02, 3.91 | 12.9 8.7 26.0 | 2544 |
| 585 | 3.53, 0.99 | 3.33, 0.58 | 0.54, 5.49 | 10.3 8.9 30.4 | 4895 |
| 600 | 3.93, 0.36 | 4.09, 0.39 | 1.82, 1.27 | 11.0 11.6 6.2 | 1589 |
| 615 | 4.34, 0.67 | 4.88, 0.52 | 3.09, 1.33 | 12.7 14.3 9.7 | 1666 |
| 630 | 4.30, 0.42 | 5.95, 1.41 | 3.09, 0.69 | 12.4 18.3 8.2 | 1545 |
| 645 | 4.96, 0.70 | 4.65, 2.41 | 3.84, 0.60 | 14.7 16.7 10.8 | 2293 |
| 660 | 4.14, 1.47 | 4.53, 2.73 | 4.29, 0.89 | 13.2 17.3 12.8 | 3281 |
| 675 | 4.72, 0.79 | 4.81, 4.21 | 4.82, 1.38 | 14.1 21.9 15.1 | 3905 |
| 690 | 5.38, 1.87 | 0.96, 3.38 | 5.29, 2.99 | 17.4 20.3 19.5 | 6226 |
| 705 | 4.00, 2.45 | 1.76, 1.22 | 1.56, 3.05 | 15.4 5.9 16.7 | 5874 |
| 720 | 2.75, 2.50 | 2.61, 0.95 | 2.50, 0.90 | 13.5 7.0 6.5 | 3817 |
| 735 | 2.85, 0.87 | 2.92, 0.55 | 3.48, 0.68 | 7.6 7.3 9.6 | 1832 |
| 750 | 3.70, 0.72 | 3.62, 0.58 | 4.33, 1.49 | 10.5 10.0 13.9 | 2165 |
| 765 | 3.99, 1.18 | 3.77, 1.55 | 3.16, 2.27 | 12.2 12.3 13.1 | 4129 |
| 780 | 3.21, 1.12 | 2.98, 0.73 | 2.76, 1.23 | 9.5 7.8 8.4 | 2872 |
| 795 | 3.46, 0.70 | 3.56, 0.38 | 2.60, 1.30 | 9.6 9.6 8.1 | 2261 |
| 810 | 3.93, 0.43 | 4.10, 0.41 | 2.93, 0.50 | 11.0 11.6 7.2 | 1211 |
| 825 | 4.54, 0.65 | 4.73, 0.87 | 3.51, 0.41 | 13.3 14.2 9.4 | 1592 |
| 840 | 4.51, 1.44 | 3.85, 2.10 | 4.08, 0.68 | 14.3 14.0 11.8 | 3586 |
| 855 | 4.47, 1.95 | 3.67, 0.89 | 4.14, 1.98 | 15.2 10.6 14.4 | 4145 |
| 870 | 3.63, 1.74 | 4.39, 0.72 | 2.76, 1.38 | 12.4 12.9 8.9 | 3714 |
| 885 | 3.81, 1.18 | 5.36, 1.30 | 2.97, 0.63 | 11.6 16.6 7.6 | 2807 |
| 900 | 4.28, 2.18 | 4.94, 3.78 | 3.47, 0.51 | 15.3 20.9 9.4 | 5456 |
| 915 | 2.76, 1.56 | 3.29, 2.50 | 3.80, 0.49 | 9.5 14.2 10.6 | 4703 |
| 930 | 3.51, 0.92 | 3.50, 3.87 | 4.37, 0.75 | 10.1 19.6 12.9 | 5251 |
| 945 | 4.16, 1.23 | 1.39, 2.38 | 4.83, 1.94 | 12.9 13.2 16.1 | 6167 |
| 960 | 4.04, 1.65 | 1.49, 1.68 | 2.49, 2.53 | 13.4 8.6 13.4 | 7019 |
| 975 | 4.45, 2.92 | 1.86, 0.77 | 2.59, 0.89 | 17.7 4.0 6.7 | 4939 |
| 990 | 1.93, 2.60 | 2.37, 0.57 | 3.27, 0.55 | 13.7 5.1 8.6 | 4746 |
| 1005 | 2.36, 1.50 | 2.55, 0.62 | 3.89, 0.64 | 8.3 5.9 11.1 | 3449 |
| 1020 | 2.95, 1.66 | 2.81, 0.45 | 4.44, 1.36 | 10.4 6.7 13.9 | 3929 |
| 1035 | 2.07, 1.75 | 3.10, 0.53 | 3.72, 1.98 | 9.1 8.0 13.4 | 5246 |
| 1050 | 2.31, 1.28 | 3.33, 1.02 | 4.02, 2.19 | 7.3 9.7 14.7 | 5327 |
| 1065 | 2.12, 1.17 | 2.70, 1.30 | 3.00, 3.42 | 6.3 8.4 17.6 | 7381 |
| 1080 | 2.21, 0.74 | 2.38, 0.72 | 1.57, 2.01 | 5.0 5.5 10.6 | 5310 |
| 1095 | 2.52, 0.93 | 2.65, 0.63 | 2.15, 1.81 | 6.7 6.4 9.5 | 4835 |
| 1110 | 1.94, 0.81 | 2.40, 0.51 | 1.17, 1.47 | 4.4 5.1 7.6 | 4855 |
| 1125 | 2.12, 0.32 | 2.55, 0.21 | 1.49, 0.56 | 3.7 5.4 2.2 | 1894 |
| 1140 | 2.35, 0.17 | 2.72, 0.12 | 1.88, 0.29 | 4.5 6.0 2.7 | 941 |
| 1155 | 2.52, 0.11 | 2.84, 0.08 | 2.14, 0.18 | 5.2 6.5 3.6 | 589 |
| 1170 | 2.64, 0.08 | 2.94, 0.06 | 2.33, 0.13 | 5.7 6.9 4.4 | 418 |
| 1185 | 2.73, 0.06 | 3.01, 0.05 | 2.47, 0.10 | 6.1 7.2 4.9 | 319 |
| 1200 | 2.81, 0.05 | 3.07, 0.04 | 2.57, 0.08 | 6.4 7.5 5.4 | 255 |
| 1215 | 2.87, 0.04 | 3.12, 0.03 | 2.66, 0.06 | 6.7 7.7 5.8 | 211 |
| 1230 | 2.93, 0.04 | 3.17, 0.03 | 2.73, 0.05 | 6.9 7.9 6.1 | 179 |
| 1245 | 2.98, 0.03 | 3.21, 0.03 | 2.80, 0.04 | 7.1 8.0 6.3 | 155 |
| 1260 | 3.02, 0.03 | 3.24, 0.02 | 2.85, 0.04 | 7.3 8.2 6.6 | 136 |
| 1275 | 3.05, 0.03 | 3.28, 0.02 | 2.90, 0.03 | 7.4 8.3 6.8 | 121 |
| 1290 | 3.09, 0.02 | 3.31, 0.02 | 2.94, 0.03 | 7.5 8.4 6.9 | 109 |

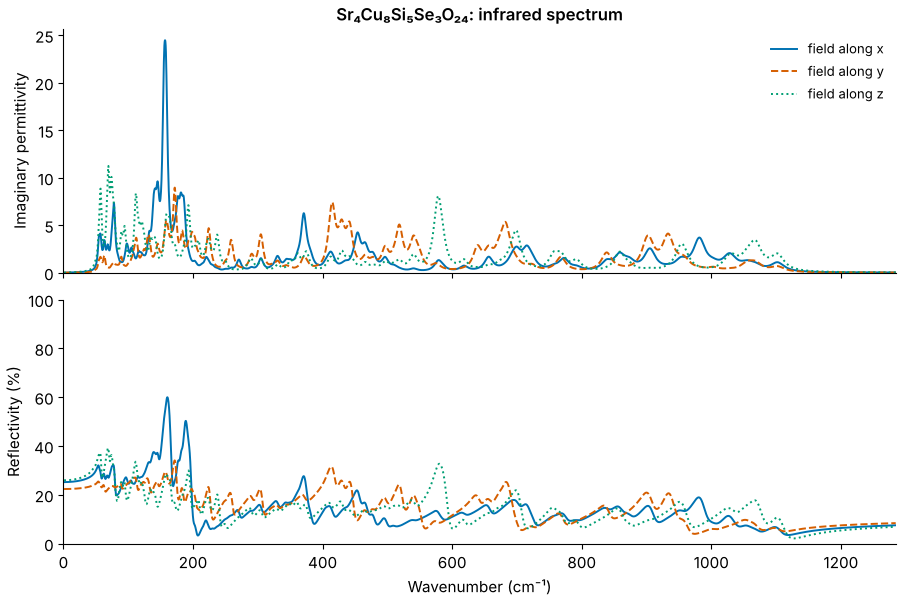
The imaginary permittivity (top) and the reflectivity at normal incidence (bottom) of polymorph S12 of Sr4Cu8Si5Se3O24, for light polarised along each Cartesian axis. Each line has an assumed width of 3 cm⁻¹ plus 2% of its frequency.

Without damping, the widest bands of negative permittivity are 982–991 cm⁻¹ along x; 934–944 cm⁻¹ along y; 1068–1079 cm⁻¹ along z.

## Error bars

The whole strength is 22369 ± 25 km/mol per formula unit. Worked out again, it changes by 24.5 with the Born charges raised by the program's estimate of their error.

The error bars are numerical, and rounded up. They leave out the functional's own error, which is usually the larger, and all effects of temperature.

## Limits

Widths are assumed. Overtones, combinations, free carriers and the shifts that a powder's grains cause are left out.
